# The search for the structures of Na3LiGa2Cu3Ag3I12

The nominal charges in Na3LiGa2Cu3Ag3I12 are Na +1, Li +1, Ga +1, Cu +1, Ag +1 and I -1. A search relaxed 39337 starts, in cells of up to 48 atoms, and found 4395 distinct states, numbered from the lowest. These energies come from a learned interatomic potential, not from DFT, and are for static structures at zero pressure. They are in meV per atom above the lowest state. A structure is given by its space group, its conventional cell in Å and degrees, and one atom of each site, with its Wyckoff position and fractional coordinates. Wave vectors and meshes refer to the primitive cell that was calculated, which isn't always the one printed. An atom's neighbours are those within 1.2 times the distance of its nearest, with each distance scaled by the two atoms' covalent radii, and any within the sum of those radii.

## The course of the search

Of the states, 319 lie within 5 meV/atom of the lowest, 768 within 10, 2453 within 25, 4393 within 50 and 4395 within 100. After the first search, 3 more lineages each began from starts of their own, and then all were merged. Before the merger the first search ended at +11.7 meV/atom, and the others at +0.5, +2.0 and +6.8. No start reached the lowest state directly: it came from changing or reordering another, so a lower state may well exist. Within 50 meV/atom of it, starts reached 4377 states, 3718 of them only once and 101 twice. By the Chao1 estimate about 67744 more in that range were missed.

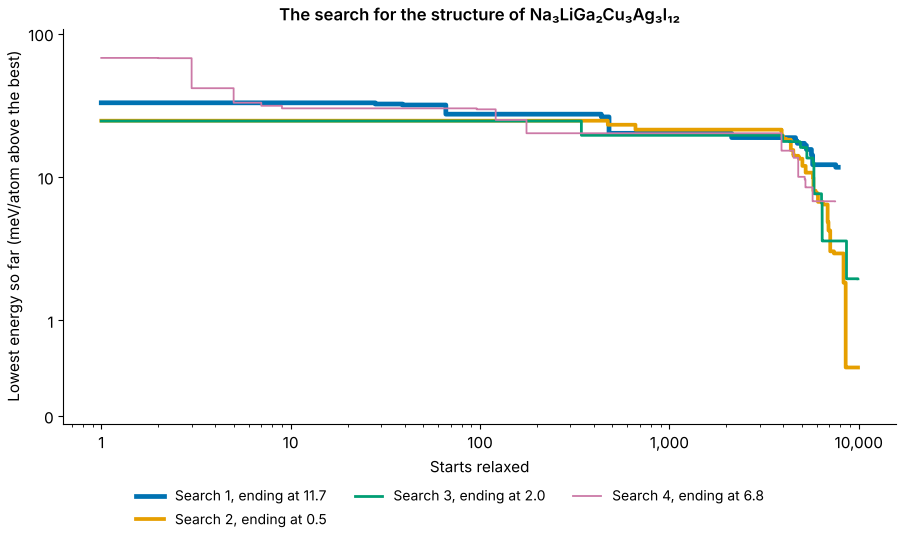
The lowest energy against the number of starts in 4 independent searches, which ended at 11.7, 0.5, 2.0 and 6.8 meV/atom above the lowest state. They were then merged, and 3,960 more starts, not shown, lowered it by 0.5 meV/atom. The energy axis is linear up to 1 meV/atom and logarithmic above.

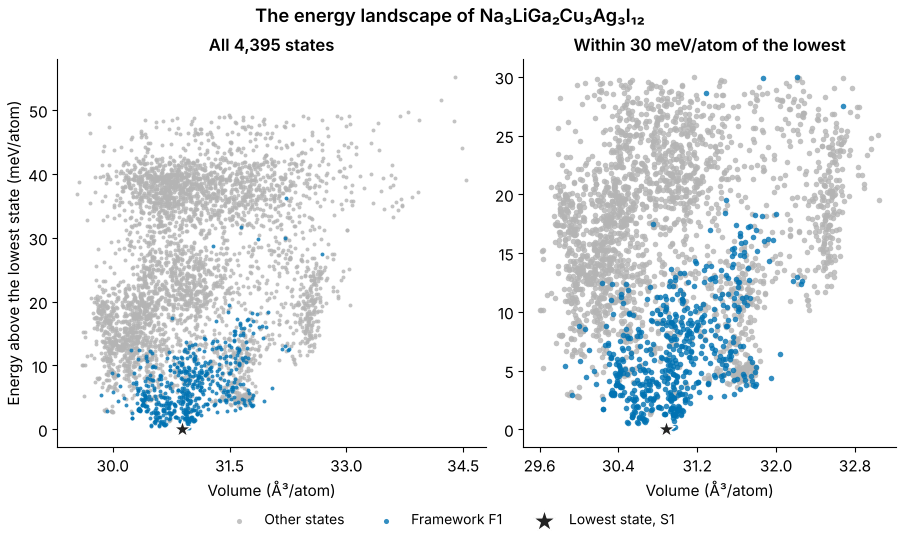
The energy and volume of the 4,395 states that the search relaxed fully, of which 2,764 lie within 30 meV/atom of the lowest. The lowest, S1, has space group Cm and 30.89 Å³/atom. Only the lower starts were followed to the end, so high states are under-counted. A framework's colour marks any state that loosely matches its geometry, in a cell of any size.

## The low-lying structures

S1, with 48 atoms in the cell that was calculated:
Cm; a 12.677, b 8.745, c 26.767, α 90.0, β 92.3, γ 90.0
Na 4b 0.643 0.751 0.963
Na 4b 0.658 0.750 0.136
Na 2a 0.901 0.000 0.043
Na 2a 0.400 0.000 0.043
Li 2a 0.931 0.000 0.204
Li 2a 0.430 0.000 0.204
Ga 4b 0.631 0.750 0.316
Ga 2a 0.813 0.000 0.353
Ga 2a 0.312 0.000 0.352
Cu 2a 0.717 0.000 0.786
Cu 4b 0.463 0.250 0.702
Cu 2a 0.690 0.000 0.460
Cu 2a 0.206 0.000 0.625
Cu 2a 0.190 0.000 0.462
Ag 2a 0.707 0.000 0.629
Ag 4b 0.443 0.253 0.534
Ag 4b 0.474 0.248 0.864
Ag 2a 0.217 0.000 0.782
I 2a 0.581 0.000 0.540
I 4b 0.388 0.249 0.960
I 4b 0.332 0.237 0.624
I 4b 0.343 0.264 0.779
I 2a 0.577 0.000 0.711
I 2a 0.621 0.000 0.870
I 2a 0.650 0.000 0.048
I 4b 0.302 0.250 0.451
I 4b 0.407 0.250 0.130
I 4b 0.410 0.251 0.278
I 2a 0.655 0.000 0.221
I 2a 0.543 0.000 0.389
I 2a 0.085 0.000 0.543
I 2a 0.078 0.000 0.699
I 2a 0.119 0.000 0.874
I 2a 0.150 0.000 0.048
I 2a 0.156 0.000 0.220
I 2a 0.043 0.000 0.390
Na has 6 I at 3.11–3.32 Å; Li has 5 I at 2.87–2.97 Å; Ga has 5 or 6 I at 2.94–3.60 Å; Cu has 4 I at 2.59–2.63 Å; Ag has 4 I at 2.75–2.88 Å.
Volume 30.89 Å³/atom. Energy 0.0 meV/atom.
By those neighbours, the Na polyhedra share corners and edges with one another and form sheets; the Li polyhedra share edges with one another and form chains; the Ga polyhedra share corners and edges with one another and form sheets; the Cu polyhedra share corners with one another and form sheets; the Ag polyhedra share corners with one another and form sheets. All the bonds between cations and anions together form a three-dimensional network.

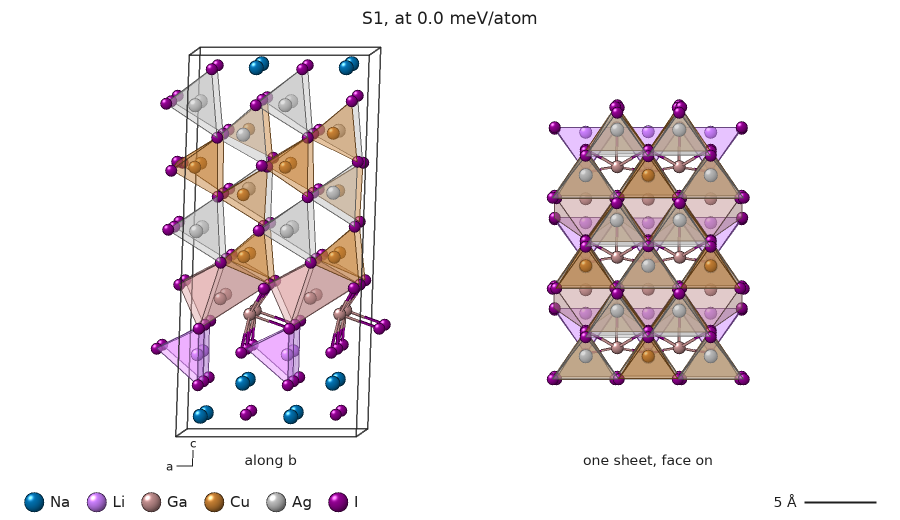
S1, at 0.0 meV/atom, seen along b (left) and as one sheet, face on (right), with its conventional cell outlined. Polyhedra are drawn round Li, Ga, Cu and Ag where four to nine neighbours enclose it, and the bonds of Na are left out.

S2, with 24 atoms in the cell that was calculated:
Pm; a 6.342, b 4.357, c 26.829, α 90.0, β 92.3, γ 90.0
Na 1b 0.715 0.500 0.035
Na 1b 0.685 0.500 0.863
Na 1a 0.200 0.000 0.956
Li 1a 0.139 0.000 0.795
Ga 1b 0.737 0.500 0.683
Ga 1a 0.373 0.000 0.646
Cu 1a 0.586 0.000 0.377
Cu 1b 0.074 0.500 0.303
Cu 1a 0.621 0.000 0.538
Ag 1a 0.572 0.000 0.218
Ag 1b 0.115 0.500 0.464
Ag 1b 0.053 0.500 0.134
I 1a 0.833 0.000 0.457
I 1b 0.226 0.500 0.039
I 1b 0.356 0.500 0.377
I 1b 0.291 0.500 0.222
I 1a 0.844 0.000 0.303
I 1a 0.757 0.000 0.126
I 1a 0.701 0.000 0.951
I 1b 0.394 0.500 0.548
I 1b 0.188 0.500 0.868
I 1b 0.179 0.500 0.721
I 1a 0.689 0.000 0.779
I 1a 0.914 0.000 0.610
Na has 6 I at 3.11–3.26 Å; Li has 5 I at 2.87–2.96 Å; Ga has 5 or 6 I at 2.94–3.60 Å; Cu has 4 I at 2.60–2.63 Å; Ag has 4 I at 2.75–2.88 Å.
Volume 30.87 Å³/atom. Energy 0.0 meV/atom.
By those neighbours, the Na polyhedra share corners and edges with one another and form sheets; the Li polyhedra share edges with one another and form chains; the Ga polyhedra share corners and edges with one another and form sheets; the Cu polyhedra share corners with one another and form sheets; the Ag polyhedra share corners with one another and form chains and sheets. All the bonds between cations and anions together form a three-dimensional network.

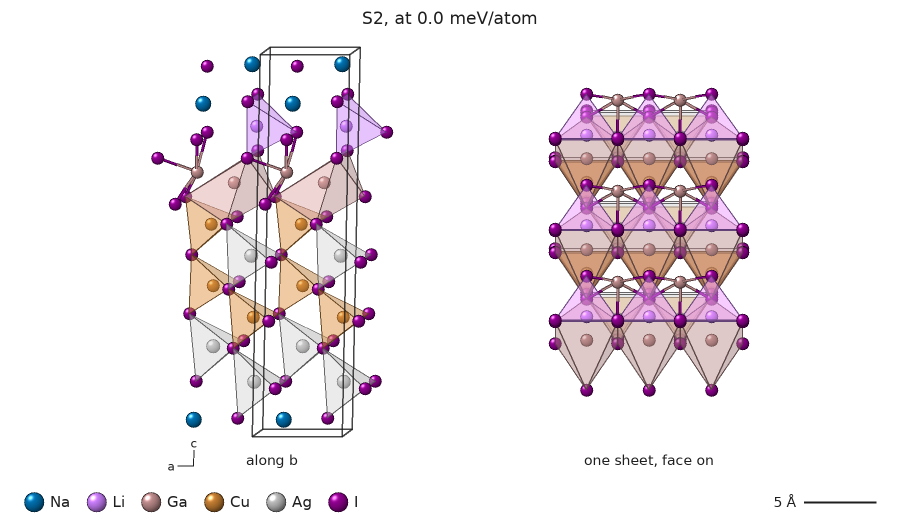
S2, at 0.0 meV/atom, seen along b (left) and as one sheet, face on (right), with its conventional cell outlined. Polyhedra are drawn round Li, Ga, Cu and Ag where four to nine neighbours enclose it, and the bonds of Na are left out.

S3, with 24 atoms in the cell that was calculated:
P1; a 4.356, b 6.345, c 26.824, α 88.2, β 90.0, γ 90.0
Na 0.493 0.262 0.039
Na 0.493 0.285 0.867
Na 0.993 0.775 0.959
Li 0.993 0.765 0.797
Ga 0.493 0.273 0.687
Ga 0.993 0.634 0.649
Cu 0.995 0.406 0.380
Cu 0.495 0.915 0.306
Cu 0.994 0.379 0.541
Ag 0.996 0.413 0.221
Ag 0.495 0.882 0.467
Ag 0.493 0.928 0.137
I 0.995 0.164 0.460
I 0.493 0.752 0.043
I 0.495 0.637 0.380
I 0.495 0.695 0.225
I 0.995 0.145 0.306
I 0.993 0.224 0.129
I 0.993 0.274 0.954
I 0.494 0.607 0.551
I 0.493 0.787 0.871
I 0.493 0.830 0.724
I 0.993 0.318 0.782
I 0.993 0.091 0.613
Na has 6 I at 3.11–3.26 Å; Li has 5 I at 2.87–2.96 Å; Ga has 5 or 6 I at 2.95–3.60 Å (uncounted ones from 3.70); Cu has 4 I at 2.60–2.63 Å; Ag has 4 I at 2.75–2.88 Å.
Volume 30.88 Å³/atom. Energy 0.0 meV/atom.
By those neighbours, the Na polyhedra share corners and edges with one another and form sheets; the Li polyhedra share edges with one another and form chains; the Ga polyhedra share corners and edges with one another and form sheets; the Cu polyhedra share corners with one another and form sheets; the Ag polyhedra share corners with one another and form chains and sheets. All the bonds between cations and anions together form a three-dimensional network.

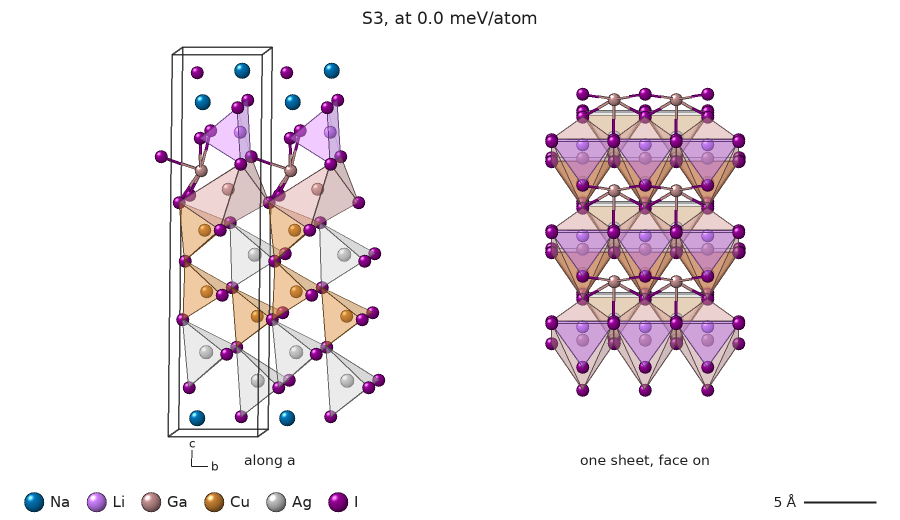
S3, at 0.0 meV/atom, seen along a (left) and as one sheet, face on (right), with its conventional cell outlined. Polyhedra are drawn round Li, Ga, Cu and Ag where four to nine neighbours enclose it, and the bonds of Na are left out.

S4, with 24 atoms in the cell that was calculated:
Pm; a 6.375, b 4.370, c 26.681, α 90.0, β 92.1, γ 90.0
Na 1b 0.710 0.500 0.038
Na 1b 0.683 0.500 0.865
Na 1a 0.197 0.000 0.957
Li 1a 0.135 0.000 0.795
Ga 1b 0.740 0.500 0.683
Ga 1a 0.375 0.000 0.647
Cu 1a 0.558 0.000 0.213
Cu 1a 0.584 0.000 0.376
Cu 1a 0.626 0.000 0.538
Ag 1b 0.112 0.500 0.468
Ag 1b 0.075 0.500 0.300
Ag 1b 0.051 0.500 0.136
I 1a 0.837 0.000 0.456
I 1b 0.221 0.500 0.040
I 1b 0.360 0.500 0.381
I 1b 0.332 0.500 0.216
I 1a 0.799 0.000 0.295
I 1a 0.760 0.000 0.130
I 1a 0.698 0.000 0.953
I 1b 0.401 0.500 0.549
I 1b 0.186 0.500 0.869
I 1b 0.180 0.500 0.721
I 1a 0.690 0.000 0.779
I 1a 0.918 0.000 0.610
Na has 6 I at 3.11–3.30 Å; Li has 5 I at 2.86–2.97 Å; Ga has 5 or 6 I at 2.95–3.63 Å; Cu has 4 I at 2.60–2.64 Å; Ag has 4 I at 2.75–2.86 Å.
Volume 30.95 Å³/atom. Energy +0.1 meV/atom.
By those neighbours, the Na polyhedra share corners and edges with one another and form sheets; the Li polyhedra share edges with one another and form chains; the Ga polyhedra share corners and edges with one another and form sheets; the Cu polyhedra share corners with one another and form chains; the Ag polyhedra share corners with one another and form chains. All the bonds between cations and anions together form a three-dimensional network.

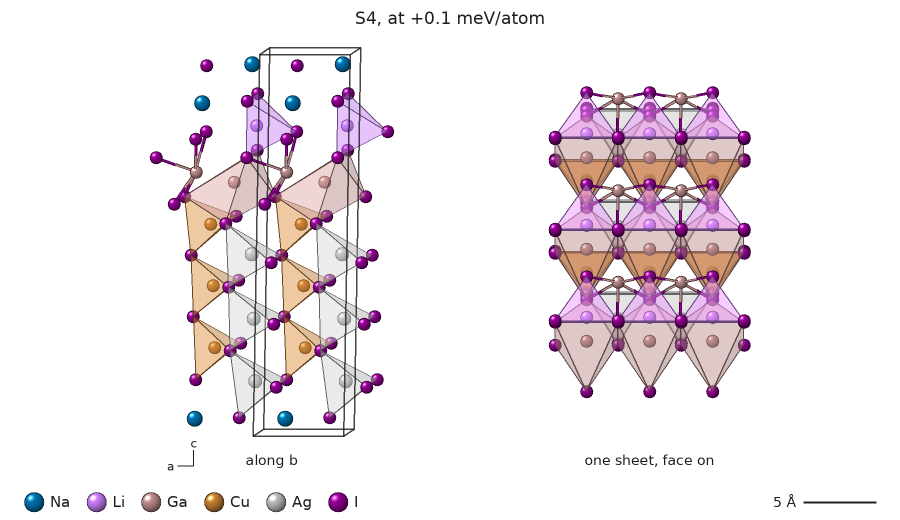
S4, at +0.1 meV/atom, seen along b (left) and as one sheet, face on (right), with its conventional cell outlined. Polyhedra are drawn round Li, Ga, Cu and Ag where four to nine neighbours enclose it, and the bonds of Na are left out.

S5, with 48 atoms in the cell that was calculated:
P1; a 6.338, b 8.715, c 27.191, α 99.2, β 92.0, γ 90.0
Na 0.270 0.232 0.963
Na 0.296 0.818 0.135
Na 0.782 0.022 0.043
Na 0.270 0.732 0.963
Na 0.296 0.319 0.135
Na 0.786 0.522 0.043
Li 0.847 0.103 0.205
Li 0.769 0.603 0.205
Ga 0.264 0.908 0.315
Ga 0.627 0.177 0.353
Ga 0.265 0.408 0.315
Ga 0.627 0.678 0.354
Cu 0.407 0.310 0.622
Cu 0.917 0.097 0.696
Cu 0.375 0.230 0.461
Cu 0.407 0.810 0.623
Cu 0.918 0.597 0.696
Cu 0.376 0.730 0.461
Ag 0.417 0.390 0.781
Ag 0.880 0.016 0.535
Ag 0.934 0.182 0.865
Ag 0.417 0.890 0.781
Ag 0.880 0.516 0.535
Ag 0.934 0.682 0.865
I 0.162 0.270 0.542
I 0.760 0.230 0.960
I 0.637 0.060 0.622
I 0.699 0.138 0.777
I 0.147 0.347 0.696
I 0.230 0.437 0.873
I 0.282 0.025 0.048
I 0.603 0.976 0.451
I 0.796 0.816 0.131
I 0.821 0.890 0.278
I 0.305 0.111 0.220
I 0.086 0.195 0.389
I 0.162 0.770 0.542
I 0.760 0.730 0.960
I 0.637 0.560 0.622
I 0.699 0.638 0.777
I 0.147 0.847 0.696
I 0.230 0.937 0.873
I 0.285 0.525 0.048
I 0.603 0.476 0.451
I 0.796 0.316 0.131
I 0.821 0.390 0.278
I 0.315 0.611 0.220
I 0.086 0.695 0.389
Na has 6 I at 3.11–3.26 Å; Li has 6 I at 2.92–3.47 Å; Ga has 5 or 6 I at 2.94–3.60 Å (uncounted ones from 3.69); Cu has 4 I at 2.60–2.63 Å; Ag has 4 I at 2.75–2.88 Å.
Volume 30.87 Å³/atom. Energy +0.1 meV/atom.
By those neighbours, the Na polyhedra share corners and edges with one another and form sheets; the Li polyhedra share corners and edges with one another and form sheets; the Ga polyhedra share corners and edges with one another and form sheets; the Cu polyhedra share corners with one another and form sheets; the Ag polyhedra share corners with one another and form chains and sheets. All the bonds between cations and anions together form a three-dimensional network.

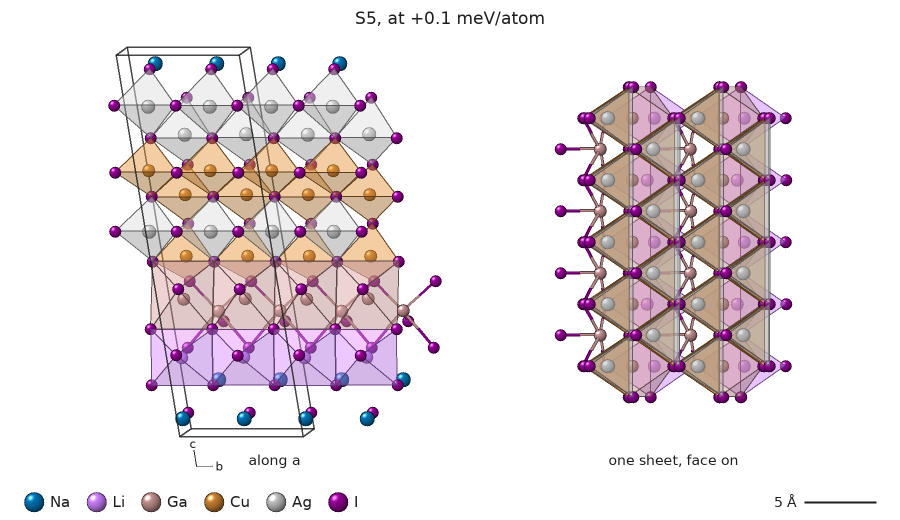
S5, at +0.1 meV/atom, seen along a (left) and as one sheet, face on (right), with its conventional cell outlined. Polyhedra are drawn round Li, Ga, Cu and Ag where four to nine neighbours enclose it, and the bonds of Na are left out.

S6, with 24 atoms in the cell that was calculated:
Pm; a 6.381, b 4.367, c 26.684, α 90.0, β 91.5, γ 90.0
Na 1a 0.267 0.000 0.959
Na 1a 0.284 0.000 0.132
Na 1b 0.776 0.500 0.040
Li 1b 0.758 0.500 0.202
Ga 1a 0.269 0.000 0.313
Ga 1b 0.633 0.500 0.351
Cu 1b 0.426 0.500 0.784
Cu 1b 0.407 0.500 0.621
Cu 1b 0.373 0.500 0.460
Ag 1a 0.884 0.000 0.530
Ag 1a 0.914 0.000 0.698
Ag 1a 0.930 0.000 0.862
I 1b 0.159 0.500 0.541
I 1a 0.756 0.000 0.957
I 1a 0.632 0.000 0.616
I 1a 0.653 0.000 0.781
I 1b 0.189 0.500 0.702
I 1b 0.220 0.500 0.867
I 1b 0.275 0.500 0.044
I 1a 0.599 0.000 0.448
I 1a 0.786 0.000 0.128
I 1a 0.827 0.000 0.276
I 1b 0.316 0.500 0.217
I 1b 0.087 0.500 0.387
Na has 6 I at 3.11–3.30 Å; Li has 5 I at 2.86–2.97 Å; Ga has 5 or 6 I at 2.96–3.64 Å (uncounted ones from 3.72); Cu has 4 I at 2.60–2.64 Å; Ag has 4 I at 2.75–2.86 Å.
Volume 30.97 Å³/atom. Energy +0.2 meV/atom.
By those neighbours, the Na polyhedra share corners and edges with one another and form sheets; the Li polyhedra share edges with one another and form chains; the Ga polyhedra share corners and edges with one another and form sheets; the Cu polyhedra share corners with one another and form chains; the Ag polyhedra share corners with one another and form chains. All the bonds between cations and anions together form a three-dimensional network.

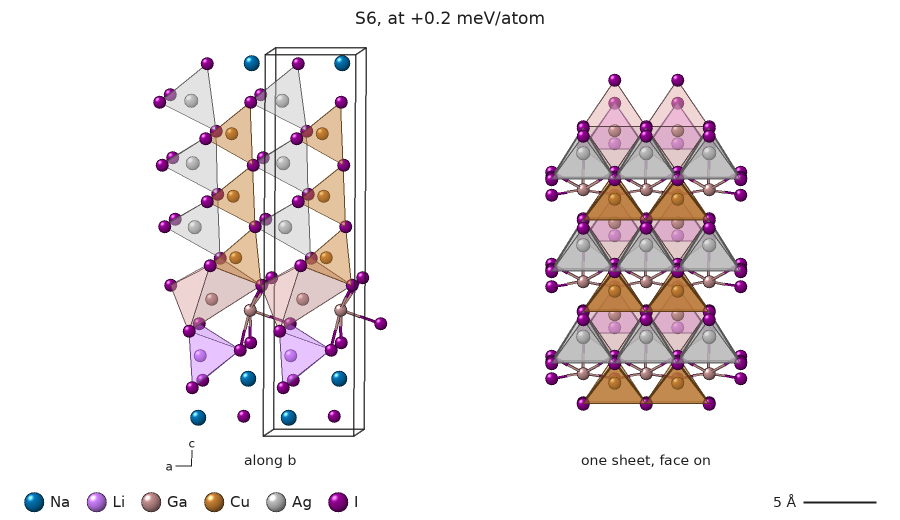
S6, at +0.2 meV/atom, seen along b (left) and as one sheet, face on (right), with its conventional cell outlined. Polyhedra are drawn round Li, Ga, Cu and Ag where four to nine neighbours enclose it, and the bonds of Na are left out.

S7, with 24 atoms in the cell that was calculated:
P1; a 4.329, b 6.349, c 26.646, α 92.0, β 90.1, γ 90.0
Na 0.464 0.715 0.048
Na 0.461 0.692 0.875
Na 0.963 0.202 0.964
Li 0.960 0.204 0.798
Ga 0.459 0.693 0.699
Ga 0.957 0.343 0.641
Cu 0.966 0.569 0.225
Cu 0.966 0.591 0.377
Cu 0.466 0.077 0.303
Ag 0.464 0.118 0.465
Ag 0.465 0.061 0.145
Ag 0.458 0.799 0.543
I 0.963 0.824 0.460
I 0.464 0.226 0.049
I 0.465 0.356 0.378
I 0.466 0.334 0.228
I 0.966 0.842 0.301
I 0.965 0.764 0.140
I 0.963 0.703 0.962
I 0.457 0.356 0.554
I 0.462 0.190 0.876
I 0.459 0.152 0.726
I 0.960 0.664 0.788
I 0.957 0.885 0.614
Na has 6 I at 3.11–3.28 Å; Li has 6 I at 2.89–3.43 Å; Ga has 6 I at 2.97–3.54 Å; Cu has 4 I at 2.61–2.64 Å; Ag has 4 or 5 I at 2.75–3.11 Å.
Volume 30.50 Å³/atom. Energy +0.5 meV/atom.
By those neighbours, the Na polyhedra share corners and edges with one another and form sheets; the Li polyhedra share corners and edges with one another and form sheets; the Ga polyhedra share corners and edges with one another and form sheets; the Cu polyhedra share corners with one another and form sheets; the Ag polyhedra share corners and edges with one another and form chains and sheets. All the bonds between cations and anions together form a three-dimensional network.

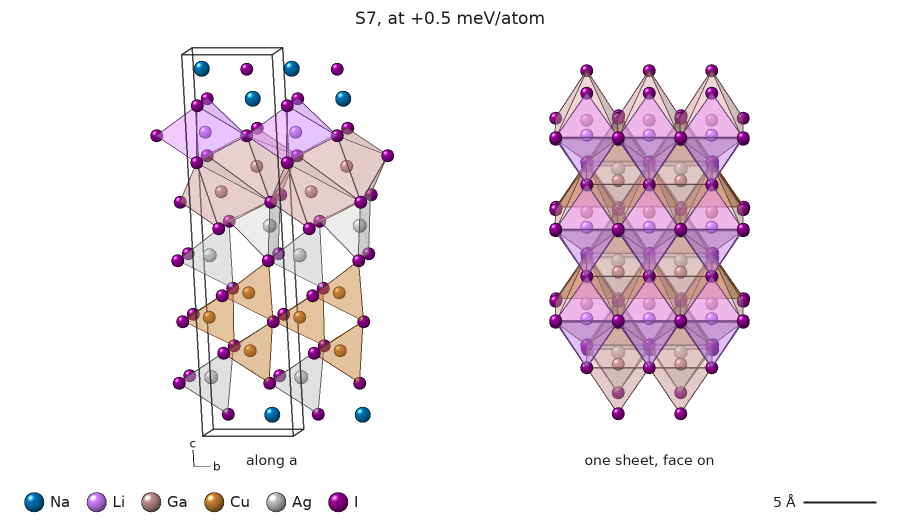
S7, at +0.5 meV/atom, seen along a (left) and as one sheet, face on (right), with its conventional cell outlined. Polyhedra are drawn round Li, Ga, Cu and Ag, and the bonds of Na are left out.

S8, with 48 atoms in the cell that was calculated:
P1; a 4.340, b 12.766, c 26.525, α 92.1, β 90.2, γ 90.0
Na 0.466 0.359 0.047
Na 0.461 0.347 0.875
Na 0.965 0.102 0.966
Na 0.467 0.858 0.048
Na 0.462 0.847 0.875
Na 0.964 0.602 0.964
Li 0.960 0.104 0.799
Li 0.959 0.604 0.797
Ga 0.457 0.347 0.698
Ga 0.957 0.172 0.642
Ga 0.459 0.847 0.699
Ga 0.956 0.671 0.641
Cu 0.971 0.266 0.218
Cu 0.971 0.287 0.378
Cu 0.471 0.038 0.300
Cu 0.470 0.027 0.140
Cu 0.972 0.796 0.221
Cu 0.971 0.800 0.378
Ag 0.469 0.059 0.466
Ag 0.454 0.399 0.542
Ag 0.467 0.557 0.464
Ag 0.471 0.536 0.300
Ag 0.470 0.530 0.145
Ag 0.459 0.898 0.543
I 0.966 0.411 0.458
I 0.467 0.114 0.052
I 0.470 0.172 0.377
I 0.471 0.151 0.219
I 0.971 0.397 0.297
I 0.969 0.383 0.139
I 0.964 0.352 0.962
I 0.457 0.179 0.555
I 0.462 0.096 0.877
I 0.459 0.076 0.727
I 0.959 0.332 0.788
I 0.954 0.443 0.613
I 0.968 0.914 0.462
I 0.466 0.615 0.048
I 0.471 0.685 0.381
I 0.472 0.681 0.222
I 0.971 0.922 0.301
I 0.970 0.905 0.139
I 0.965 0.853 0.962
I 0.456 0.677 0.554
I 0.462 0.596 0.876
I 0.458 0.576 0.726
I 0.960 0.832 0.788
I 0.957 0.943 0.615
Na has 6 I at 3.11–3.30 Å; Li has 5 or 6 I at 2.90–3.47 Å (uncounted ones from 3.48); Ga has 6 I at 2.98–3.57 Å; Cu has 4 I at 2.59–2.68 Å; Ag has 4 or 5 I at 2.75–3.15 Å.
Volume 30.60 Å³/atom. Energy +0.5 meV/atom.
By those neighbours, the Na polyhedra share corners and edges with one another and form sheets; the Li polyhedra share corners and edges with one another and form chains; the Ga polyhedra share corners and edges with one another and form sheets; the Cu polyhedra share corners with one another and form chains; the Ag polyhedra share corners and edges with one another and form sheets. All the bonds between cations and anions together form a three-dimensional network.

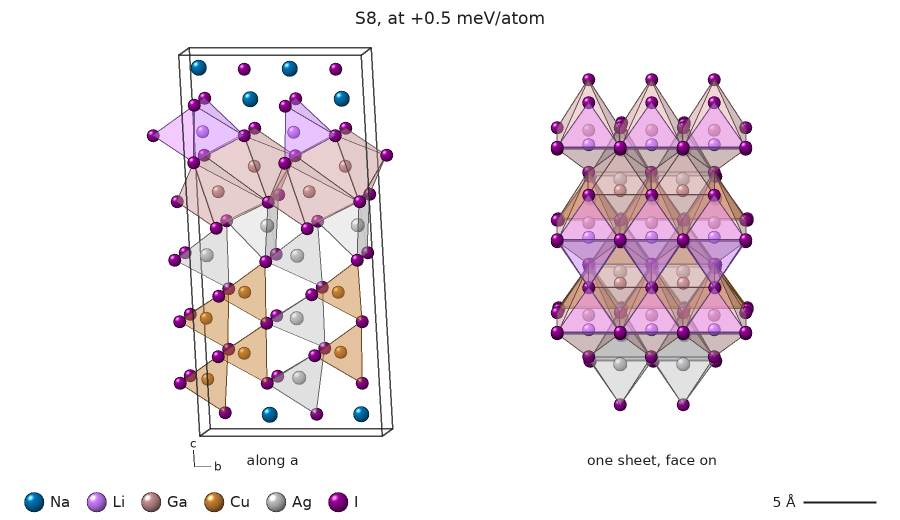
S8, at +0.5 meV/atom, seen along a (left) and as one sheet, face on (right), with its conventional cell outlined. Polyhedra are drawn round Li, Ga, Cu and Ag, and the bonds of Na are left out.

S9, with 24 atoms in the cell that was calculated:
P1; a 4.330, b 6.343, c 26.663, α 92.3, β 90.1, γ 90.0
Na 0.459 0.704 0.048
Na 0.458 0.676 0.875
Na 0.958 0.189 0.964
Li 0.957 0.142 0.798
Ga 0.457 0.694 0.699
Ga 0.956 0.343 0.642
Cu 0.962 0.560 0.225
Cu 0.965 0.585 0.377
Cu 0.464 0.069 0.304
Ag 0.464 0.115 0.465
Ag 0.460 0.050 0.145
Ag 0.457 0.798 0.543
I 0.963 0.820 0.461
I 0.459 0.214 0.049
I 0.465 0.350 0.379
I 0.462 0.325 0.228
I 0.963 0.835 0.301
I 0.960 0.753 0.140
I 0.958 0.690 0.962
I 0.457 0.354 0.555
I 0.457 0.177 0.876
I 0.457 0.155 0.727
I 0.957 0.669 0.788
I 0.956 0.884 0.614
Na has 6 I at 3.11–3.29 Å; Li has 6 I at 2.89–3.37 Å; Ga has 6 I at 2.97–3.54 Å; Cu has 4 I at 2.61–2.64 Å; Ag has 4 or 5 I at 2.75–3.11 Å.
Volume 30.49 Å³/atom. Energy +0.6 meV/atom.
By those neighbours, the Na polyhedra share corners and edges with one another and form sheets; the Li polyhedra share corners and edges with one another and form sheets; the Ga polyhedra share corners and edges with one another and form sheets; the Cu polyhedra share corners with one another and form sheets; the Ag polyhedra share corners and edges with one another and form chains and sheets. All the bonds between cations and anions together form a three-dimensional network.

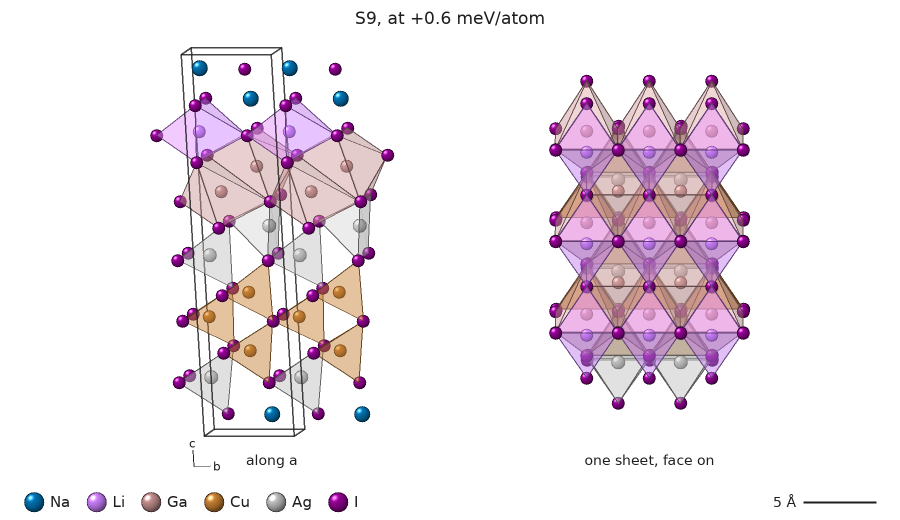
S9, at +0.6 meV/atom, seen along a (left) and as one sheet, face on (right), with its conventional cell outlined. Polyhedra are drawn round Li, Ga, Cu and Ag, and the bonds of Na are left out.

S10, with 48 atoms in the cell that was calculated:
P1; a 4.342, b 12.756, c 26.537, α 92.4, β 90.2, γ 90.0
Na 0.471 0.642 0.954
Na 0.474 0.658 0.127
Na 0.971 0.900 0.035
Na 0.470 0.143 0.954
Na 0.475 0.157 0.126
Na 0.972 0.400 0.038
Li 0.975 0.928 0.202
Li 0.976 0.427 0.204
Ga 0.477 0.646 0.304
Ga 0.980 0.823 0.360
Ga 0.477 0.146 0.303
Ga 0.978 0.324 0.361
Cu 0.965 0.734 0.784
Cu 0.960 0.711 0.624
Cu 0.462 0.961 0.702
Cu 0.466 0.974 0.862
Cu 0.964 0.204 0.781
Cu 0.959 0.198 0.624
Ag 0.463 0.939 0.536
Ag 0.477 0.598 0.460
Ag 0.462 0.439 0.537
Ag 0.463 0.463 0.702
Ag 0.469 0.472 0.857
Ag 0.477 0.098 0.458
I 0.964 0.586 0.543
I 0.469 0.887 0.949
I 0.461 0.826 0.624
I 0.465 0.849 0.782
I 0.963 0.602 0.705
I 0.968 0.618 0.863
I 0.972 0.650 0.040
I 0.479 0.817 0.447
I 0.473 0.907 0.124
I 0.477 0.917 0.274
I 0.975 0.659 0.214
I 0.979 0.552 0.389
I 0.964 0.084 0.540
I 0.471 0.387 0.953
I 0.460 0.314 0.621
I 0.464 0.319 0.780
I 0.963 0.077 0.701
I 0.967 0.096 0.862
I 0.972 0.149 0.039
I 0.478 0.319 0.447
I 0.474 0.407 0.126
I 0.477 0.417 0.276
I 0.976 0.160 0.213
I 0.980 0.052 0.387
Na has 6 I at 3.11–3.30 Å; Li has 6 I at 2.90–3.46 Å; Ga has 6 I at 2.98–3.57 Å; Cu has 4 I at 2.59–2.68 Å; Ag has 4 or 5 I at 2.75–3.15 Å.
Volume 30.59 Å³/atom. Energy +0.6 meV/atom.
By those neighbours, the Na polyhedra share corners and edges with one another and form sheets; the Li polyhedra share corners and edges with one another and form sheets; the Ga polyhedra share corners and edges with one another and form sheets; the Cu polyhedra share corners with one another and form chains; the Ag polyhedra share corners and edges with one another and form sheets. All the bonds between cations and anions together form a three-dimensional network.

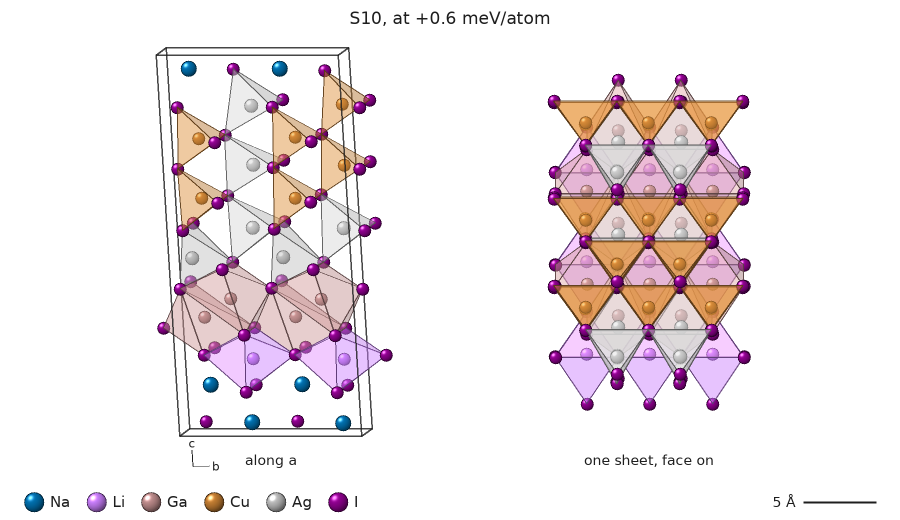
S10, at +0.6 meV/atom, seen along a (left) and as one sheet, face on (right), with its conventional cell outlined. Polyhedra are drawn round Li, Ga, Cu and Ag, and the bonds of Na are left out.

S11, with 24 atoms in the cell that was calculated:
P1; a 4.344, b 6.396, c 26.515, α 92.1, β 90.1, γ 90.0
Na 0.459 0.717 0.048
Na 0.456 0.692 0.876
Na 0.957 0.203 0.966
Li 0.955 0.206 0.799
Ga 0.454 0.690 0.699
Ga 0.952 0.338 0.643
Cu 0.962 0.557 0.215
Cu 0.962 0.580 0.379
Cu 0.461 0.054 0.139
Ag 0.461 0.109 0.467
Ag 0.461 0.072 0.297
Ag 0.454 0.789 0.544
I 0.960 0.820 0.461
I 0.459 0.230 0.051
I 0.461 0.351 0.381
I 0.462 0.327 0.213
I 0.961 0.794 0.298
I 0.961 0.811 0.140
I 0.958 0.705 0.963
I 0.452 0.350 0.556
I 0.456 0.190 0.878
I 0.454 0.147 0.728
I 0.955 0.659 0.789
I 0.953 0.881 0.615
Na has 6 I at 3.12–3.29 Å; Li has 5 I at 2.90–3.02 Å; Ga has 5 or 6 I at 2.99–3.57 Å (uncounted ones from 3.58); Cu has 4 I at 2.59–2.67 Å; Ag has 4 or 5 I at 2.78–3.12 Å.
Volume 30.67 Å³/atom. Energy +0.6 meV/atom.
By those neighbours, the Na polyhedra share corners and edges with one another and form sheets; the Li polyhedra share edges with one another and form chains; the Ga polyhedra share corners and edges with one another and form sheets; the Cu polyhedra share corners with one another and form sheets; the Ag polyhedra share corners and edges with one another and form sheets. All the bonds between cations and anions together form a three-dimensional network.

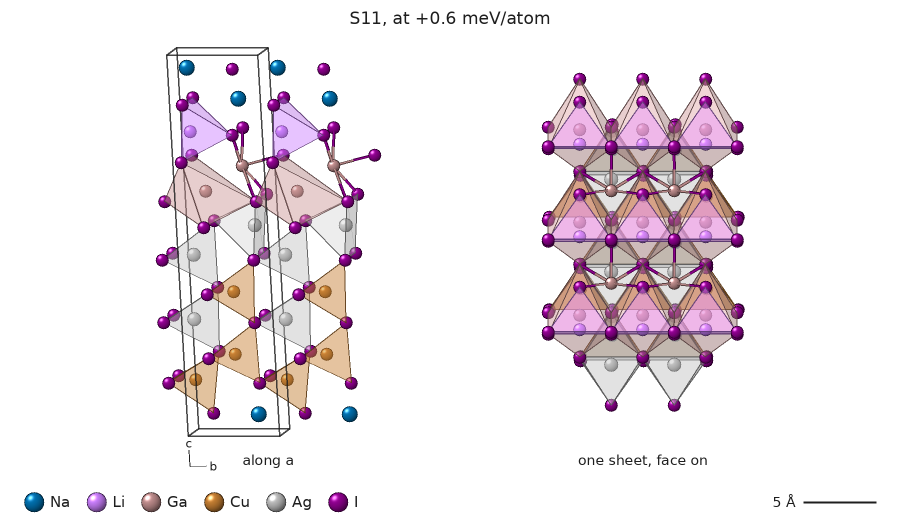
S11, at +0.6 meV/atom, seen along a (left) and as one sheet, face on (right), with its conventional cell outlined. Polyhedra are drawn round Li, Ga, Cu and Ag where four to nine neighbours enclose it, and the bonds of Na are left out.

S12, with 24 atoms in the cell that was calculated:
P1; a 4.343, b 6.376, c 26.583, α 91.9, β 90.0, γ 90.0
Na 0.457 0.703 0.046
Na 0.458 0.683 0.874
Na 0.959 0.192 0.962
Li 0.958 0.197 0.796
Ga 0.459 0.683 0.697
Ga 0.958 0.330 0.638
Cu 0.956 0.554 0.222
Cu 0.958 0.583 0.386
Cu 0.458 0.105 0.470
Ag 0.457 0.073 0.310
Ag 0.457 0.049 0.143
Ag 0.458 0.790 0.541
I 0.958 0.868 0.460
I 0.459 0.214 0.047
I 0.458 0.356 0.393
I 0.457 0.325 0.225
I 0.957 0.794 0.304
I 0.957 0.756 0.139
I 0.958 0.693 0.961
I 0.458 0.346 0.550
I 0.458 0.181 0.874
I 0.458 0.142 0.724
I 0.958 0.654 0.787
I 0.958 0.872 0.613
Na has 6 I at 3.11–3.28 Å; Li has 6 I at 2.90–3.46 Å; Ga has 6 I at 2.98–3.55 Å; Cu has 4 I at 2.59–2.65 Å; Ag has 4 or 5 I at 2.75–3.11 Å.
Volume 30.66 Å³/atom. Energy +0.7 meV/atom.
By those neighbours, the Na polyhedra share corners and edges with one another and form sheets; the Li polyhedra share corners and edges with one another and form sheets; the Ga polyhedra share corners and edges with one another and form sheets; the Cu polyhedra share corners with one another and form sheets; the Ag polyhedra share corners and edges with one another and form chains. All the bonds between cations and anions together form a three-dimensional network.

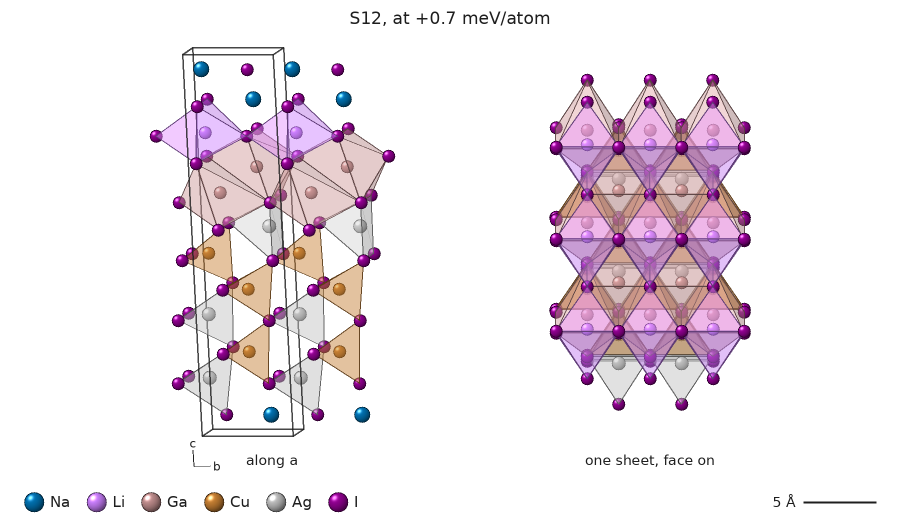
S12, at +0.7 meV/atom, seen along a (left) and as one sheet, face on (right), with its conventional cell outlined. Polyhedra are drawn round Li, Ga, Cu and Ag, and the bonds of Na are left out.

S30, with 24 atoms in the cell that was calculated:
P1; a 4.344, b 6.499, c 26.231, α 87.5, β 85.3, γ 90.0
Na 0.516 0.289 0.045
Na 0.603 0.312 0.870
Na 0.058 0.801 0.961
Li 0.141 0.793 0.794
Ga 0.692 0.320 0.690
Ga 0.217 0.669 0.640
Cu 0.931 0.430 0.221
Cu 0.849 0.394 0.386
Cu 0.760 0.246 0.554
Ag 0.295 0.831 0.484
Ag 0.387 0.908 0.311
Ag 0.468 0.938 0.143
I 0.807 0.120 0.461
I 0.517 0.773 0.045
I 0.345 0.613 0.392
I 0.429 0.655 0.225
I 0.891 0.182 0.303
I 0.971 0.227 0.137
I 0.060 0.299 0.958
I 0.760 0.642 0.553
I 0.603 0.815 0.871
I 0.677 0.869 0.719
I 0.147 0.354 0.781
I 0.235 0.124 0.604
Na has 6 I at 3.10–3.35 Å; Li has 5 I at 2.89–2.97 Å; Ga has 5 I at 3.00–3.41 Å; Cu has 4 I at 2.58–2.65 Å; Ag has 4 or 5 I at 2.75–3.05 Å.
Volume 30.72 Å³/atom. Energy +1.3 meV/atom.
By those neighbours, the Na polyhedra share corners and edges with one another and form sheets; the Li polyhedra share edges with one another and form chains; the Ga polyhedra share edges with one another and form chains; the Cu polyhedra share corners with one another and form chains; the Ag polyhedra share corners and edges with one another and form chains. All the bonds between cations and anions together form a three-dimensional network.

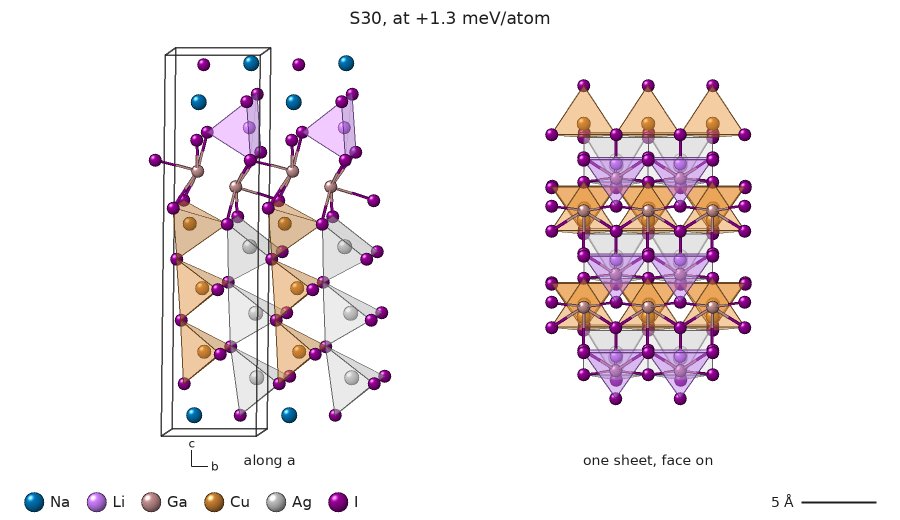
S30, at +1.3 meV/atom, seen along a (left) and as one sheet, face on (right), with its conventional cell outlined. Polyhedra are drawn round Li, Cu and Ag, and the bonds of Na are left out.

S110, with 24 atoms in the cell that was calculated:
P1; a 4.381, b 7.664, c 23.114, α 90.8, β 90.8, γ 106.6
Na 0.485 0.016 0.677
Na 0.219 0.471 0.766
Na 0.958 0.936 0.847
Li 0.769 0.573 0.602
Ga 0.029 0.129 0.503
Ga 0.734 0.472 0.966
Cu 0.359 0.668 0.283
Cu 0.797 0.572 0.126
Cu 0.632 0.231 0.365
Ag 0.070 0.117 0.208
Ag 0.509 0.011 0.035
Ag 0.961 0.786 0.451
I 0.331 0.649 0.069
I 0.176 0.325 0.312
I 0.617 0.220 0.141
I 0.674 0.401 0.467
I 0.323 0.660 0.886
I 0.845 0.731 0.714
I 0.063 0.128 0.970
I 0.491 0.876 0.377
I 0.892 0.742 0.227
I 0.378 0.804 0.557
I 0.584 0.195 0.798
I 0.123 0.293 0.623
Na has 6 I at 3.07–3.52 Å; Li has 6 I at 2.81–3.35 Å; Ga has 5 or 6 I at 3.00–3.51 Å; Cu has 4 I at 2.61–2.64 Å; Ag has 4 I at 2.78–3.02 Å.
Volume 30.99 Å³/atom. Energy +2.8 meV/atom.
By those neighbours, the Na polyhedra share corners and edges with one another and form sheets; the Li polyhedra share edges with one another and form chains; the Ga polyhedra share edges and faces with one another and form chains; the Cu polyhedra share corners with one another and form sheets; the Ag polyhedra share corners with one another and form chains. All the bonds between cations and anions together form a three-dimensional network.

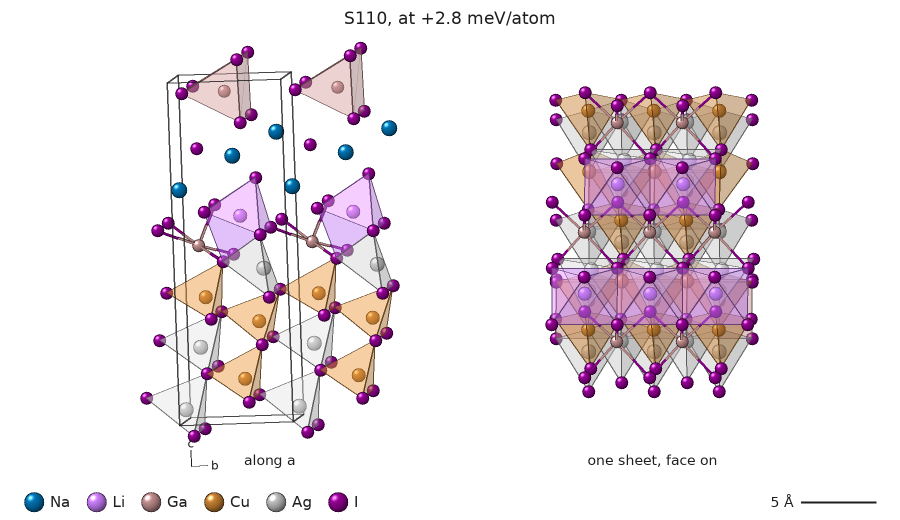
S110, at +2.8 meV/atom, seen along a (left) and as one sheet, face on (right), with its conventional cell outlined. Polyhedra are drawn round Li, Ga, Cu and Ag where four to nine neighbours enclose it, and the bonds of Na are left out.

S123, with 48 atoms in the cell that was calculated:
P1; a 6.338, b 8.649, c 26.219, α 90.0, β 92.9, γ 90.0
Na 0.270 0.003 0.704
Na 0.306 0.003 0.882
Na 0.790 0.753 0.784
Na 0.270 0.503 0.704
Na 0.306 0.503 0.882
Na 0.782 0.253 0.784
Li 0.786 0.754 0.614
Li 0.787 0.254 0.614
Ga 0.287 0.002 0.067
Ga 0.652 0.753 0.105
Ga 0.287 0.504 0.067
Ga 0.649 0.253 0.103
Cu 0.407 0.754 0.216
Cu 0.446 0.755 0.381
Cu 0.948 0.004 0.461
Cu 0.405 0.254 0.215
Cu 0.446 0.255 0.381
Cu 0.948 0.504 0.461
Ag 0.912 0.004 0.292
Ag 0.274 0.003 0.539
Ag 0.758 0.753 0.951
Ag 0.912 0.504 0.292
Ag 0.274 0.503 0.539
Ag 0.886 0.253 0.950
I 0.189 0.754 0.456
I 0.841 0.003 0.029
I 0.678 0.005 0.381
I 0.635 0.004 0.205
I 0.197 0.754 0.298
I 0.112 0.753 0.142
I 0.311 0.753 0.969
I 0.729 0.004 0.542
I 0.805 0.003 0.874
I 0.766 0.003 0.696
I 0.291 0.753 0.791
I 0.241 0.753 0.615
I 0.189 0.254 0.456
I 0.841 0.503 0.029
I 0.678 0.504 0.381
I 0.635 0.503 0.205
I 0.198 0.254 0.298
I 0.109 0.253 0.142
I 0.341 0.253 0.969
I 0.729 0.504 0.542
I 0.805 0.503 0.874
I 0.766 0.503 0.696
I 0.283 0.253 0.791
I 0.241 0.253 0.616
Na has 6 I at 3.14–3.21 Å; Li has 5 I at 2.88–3.07 Å; Ga has 5 or 6 I at 2.95–3.62 Å (uncounted ones from 3.70); Cu has 4 I at 2.59–2.65 Å; Ag has 4 to 6 I at 2.80–3.46 Å (uncounted ones from 3.51).
Volume 29.90 Å³/atom. Energy +2.9 meV/atom.
By those neighbours, the Na polyhedra share corners and edges with one another and form sheets; the Li polyhedra share edges with one another and form chains; the Ga polyhedra share corners and edges with one another and form sheets; the Cu polyhedra share corners with one another and form sheets; the Ag polyhedra share corners and edges with one another and form chains and sheets. All the bonds between cations and anions together form a three-dimensional network.

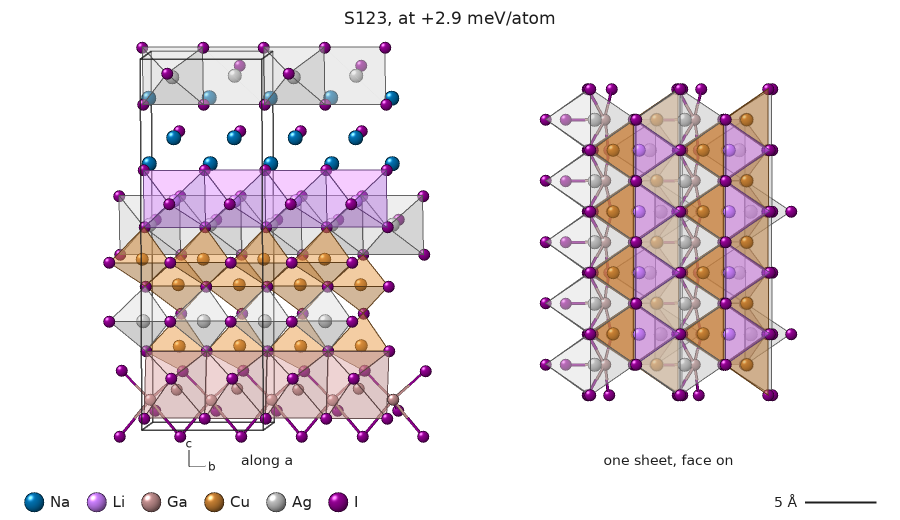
S123, at +2.9 meV/atom, seen along a (left) and as one sheet, face on (right), with its conventional cell outlined. Polyhedra are drawn round Li, Ga, Cu and Ag where four to nine neighbours enclose it, and the bonds of Na are left out.

S148, with 24 atoms in the cell that was calculated:
P1; a 4.381, b 7.603, c 23.313, α 90.9, β 91.9, γ 106.7
Na 0.457 0.042 0.680
Na 0.197 0.492 0.764
Na 0.943 0.958 0.848
Li 0.708 0.571 0.604
Ga 0.942 0.092 0.503
Ga 0.726 0.489 0.963
Cu 0.408 0.714 0.272
Cu 0.815 0.596 0.124
Cu 0.096 0.155 0.197
Ag 0.632 0.244 0.357
Ag 0.514 0.033 0.038
Ag 0.173 0.663 0.444
I 0.338 0.663 0.066
I 0.187 0.360 0.291
I 0.630 0.242 0.142
I 0.601 0.407 0.467
I 0.311 0.680 0.884
I 0.818 0.752 0.712
I 0.057 0.144 0.971
I 0.604 0.875 0.373
I 0.944 0.802 0.217
I 0.332 0.825 0.559
I 0.566 0.219 0.800
I 0.081 0.309 0.624
Na has 6 I at 3.05–3.49 Å; Li has 5 I at 2.81–3.09 Å; Ga has 6 I at 3.18–3.51 Å; Cu has 4 I at 2.61–2.64 Å; Ag has 4 I at 2.73–3.11 Å.
Volume 30.96 Å³/atom. Energy +3.1 meV/atom.
By those neighbours, the Na polyhedra share corners and edges with one another and form sheets; the Li polyhedra share edges with one another and form chains; the Ga polyhedra share edges and faces with one another and form chains; the Cu polyhedra share corners with one another and form sheets; the Ag polyhedra share corners with one another and form chains and sheets. All the bonds between cations and anions together form a three-dimensional network.

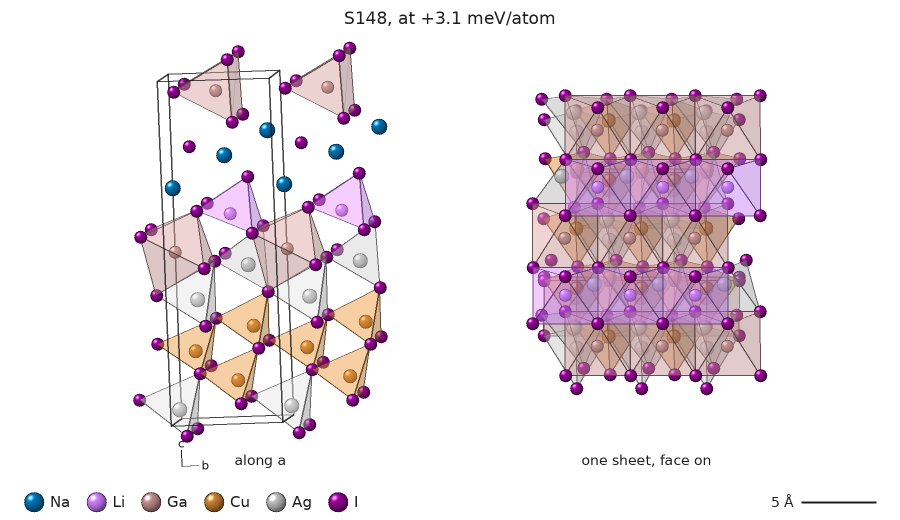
S148, at +3.1 meV/atom, seen along a (left) and as one sheet, face on (right), with its conventional cell outlined. Polyhedra are drawn round Li, Ga, Cu and Ag, and the bonds of Na are left out.

S167, with 24 atoms in the cell that was calculated:
P1; a 4.408, b 7.735, c 23.308, α 88.4, β 84.6, γ 73.5
Na 0.456 0.189 0.687
Na 0.146 0.731 0.767
Na 0.836 0.265 0.852
Li 0.078 0.094 0.538
Ga 0.537 0.753 0.961
Ga 0.778 0.655 0.579
Cu 0.975 0.554 0.285
Cu 0.738 0.110 0.204
Cu 0.438 0.472 0.442
Ag 0.497 0.662 0.133
Ag 0.205 0.017 0.362
Ag 0.267 0.215 0.039
I 0.072 0.584 0.061
I 0.794 0.905 0.296
I 0.301 0.039 0.148
I 0.256 0.818 0.465
I 0.181 0.544 0.883
I 0.804 0.475 0.707
I 0.861 0.090 0.975
I 0.007 0.389 0.387
I 0.552 0.453 0.233
I 0.466 0.311 0.544
I 0.490 0.004 0.806
I 0.118 0.913 0.640
Na has 6 I at 3.04–3.72 Å; Li has 4 I at 2.66–2.73 Å; Ga has 6 or 7 I at 3.24–3.66 Å; Cu has 4 I at 2.61–2.66 Å; Ag has 4 I at 2.79–2.85 Å.
Volume 31.61 Å³/atom. Energy +3.6 meV/atom.
By those neighbours, the Na polyhedra share corners and edges with one another and form sheets; the Li polyhedra share corners with one another and form chains; the Ga polyhedra share faces with one another and form chains; the Cu polyhedra share corners with one another and form sheets; the Ag polyhedra share corners with one another and form chains and sheets. All the bonds between cations and anions together form a three-dimensional network.

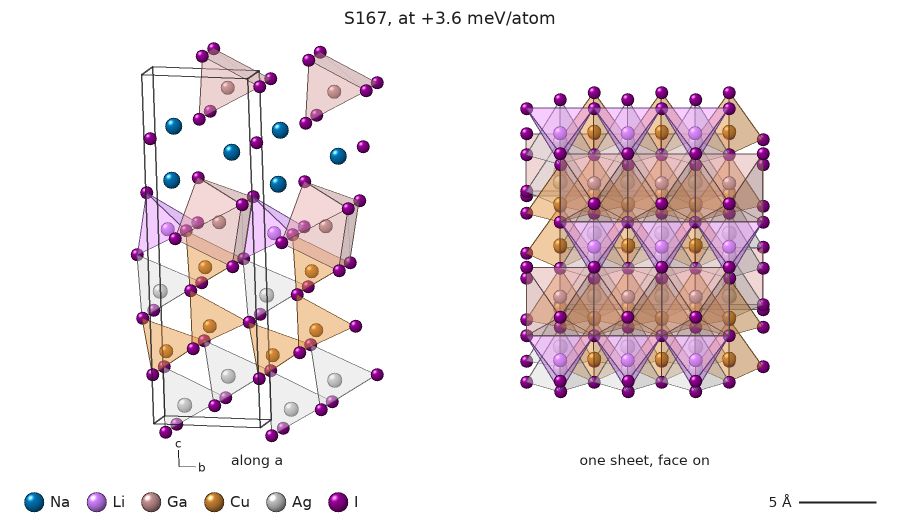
S167, at +3.6 meV/atom, seen along a (left) and as one sheet, face on (right), with its conventional cell outlined. Polyhedra are drawn round Li, Ga, Cu and Ag, and the bonds of Na are left out.

S480, with 24 atoms in the cell that was calculated:
P1; a 4.342, b 7.713, c 21.792, α 86.4, β 84.3, γ 90.0
Na 0.202 0.192 0.599
Na 0.703 0.692 0.597
Na 0.286 0.882 0.428
Li 0.786 0.391 0.428
Ga 0.533 0.303 0.939
Ga 0.040 0.809 0.928
Cu 0.381 0.283 0.231
Cu 0.927 0.421 0.152
Cu 0.351 0.563 0.300
Ag 0.967 0.125 0.074
Ag 0.620 0.996 0.766
Ag 0.121 0.497 0.763
I 0.082 0.152 0.841
I 0.896 0.101 0.203
I 0.490 0.941 0.027
I 0.322 0.247 0.355
I 0.659 0.346 0.686
I 0.745 0.045 0.512
I 0.583 0.647 0.840
I 0.412 0.604 0.180
I 0.989 0.473 0.028
I 0.829 0.713 0.343
I 0.159 0.846 0.686
I 0.246 0.531 0.510
Na has 6 I at 3.13–3.20 Å; Li has 6 I at 2.95–3.13 Å; Ga has 6 I at 3.15–3.31 Å; Cu has 4 I at 2.58–2.70 Å; Ag has 4 or 6 I at 2.81–3.12 Å.
Volume 30.20 Å³/atom. Energy +6.8 meV/atom.
By those neighbours, the Na polyhedra share corners and edges with one another and form sheets; the Li polyhedra share edges with one another and form chains; the Ga polyhedra share edges with one another and form sheets; the Cu polyhedra share corners and edges with one another and form chains; the Ag polyhedra share corners and edges with one another and form chains and sheets. All the bonds between cations and anions together form a three-dimensional network.

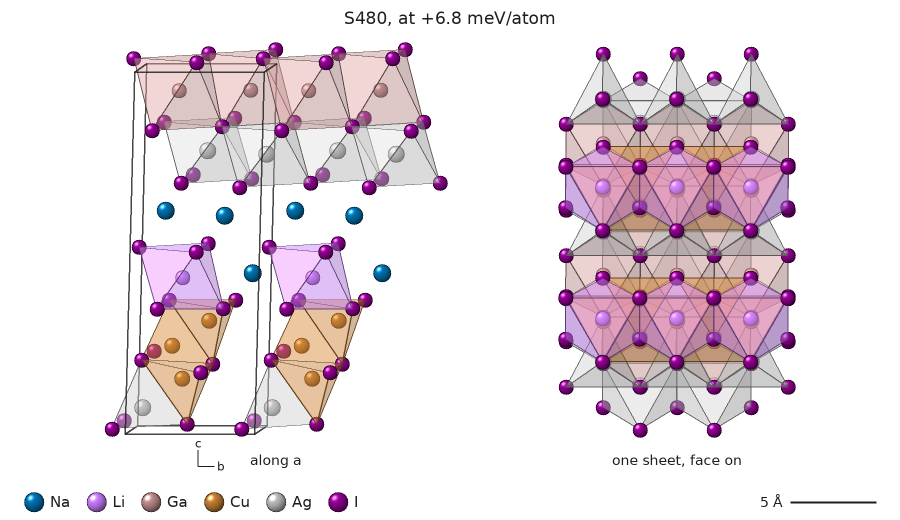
S480, at +6.8 meV/atom, seen along a (left) and as one sheet, face on (right), with its conventional cell outlined. Polyhedra are drawn round Li, Ga, Cu and Ag, and the bonds of Na are left out.

S634, with 48 atoms in the cell that was calculated:
P1; a 8.718, b 8.835, c 21.772, α 84.5, β 84.3, γ 60.4
Na 0.477 0.228 0.744
Na 0.477 0.724 0.742
Na 0.174 0.915 0.575
Na 0.977 0.225 0.745
Na 0.980 0.725 0.742
Na 0.677 0.911 0.575
Li 0.687 0.416 0.572
Li 0.167 0.413 0.571
Ga 0.579 0.350 0.082
Ga 0.088 0.849 0.074
Ga 0.085 0.341 0.085
Ga 0.580 0.850 0.078
Cu 0.891 0.174 0.221
Cu 0.369 0.592 0.448
Cu 0.713 0.448 0.297
Cu 0.536 0.307 0.376
Cu 0.230 0.458 0.296
Cu 0.869 0.585 0.451
Ag 0.781 0.034 0.911
Ag 0.281 0.535 0.911
Ag 0.388 0.162 0.222
Ag 0.704 0.959 0.308
Ag 0.280 0.038 0.909
Ag 0.783 0.536 0.908
I 0.435 0.186 0.988
I 0.885 0.129 0.343
I 0.748 0.999 0.173
I 0.519 0.274 0.499
I 0.626 0.382 0.834
I 0.823 0.076 0.660
I 0.438 0.691 0.988
I 0.376 0.636 0.328
I 0.733 0.496 0.174
I 0.530 0.747 0.490
I 0.129 0.878 0.834
I 0.331 0.563 0.655
I 0.934 0.191 0.987
I 0.352 0.147 0.352
I 0.224 0.992 0.178
I 0.014 0.272 0.501
I 0.128 0.383 0.833
I 0.324 0.076 0.659
I 0.932 0.688 0.989
I 0.887 0.601 0.331
I 0.227 0.513 0.173
I 0.031 0.745 0.489
I 0.629 0.880 0.833
I 0.830 0.564 0.657
Na has 6 I at 3.10–3.22 Å; Li has 6 I at 2.83–3.17 Å; Ga has 6 I at 3.15–3.35 Å; Cu has 4 I at 2.59–2.74 Å; Ag has 4 or 6 I at 2.76–3.09 Å.
Volume 30.20 Å³/atom. Energy +8.5 meV/atom.
By those neighbours, the Na polyhedra share corners and edges with one another and form sheets; the Li polyhedra share edges with one another and form chains; the Ga polyhedra share edges with one another and form sheets; the Cu polyhedra share corners and edges with one another and form chains; the Ag polyhedra share edges with one another and form isolated groups and sheets. All the bonds between cations and anions together form a three-dimensional network.

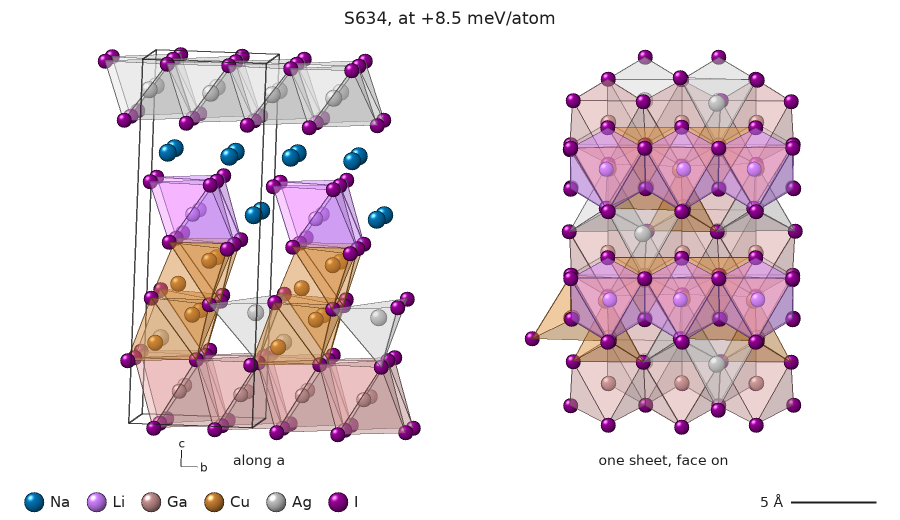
S634, at +8.5 meV/atom, seen along a (left) and as one sheet, face on (right), with its conventional cell outlined. Polyhedra are drawn round Li, Ga, Cu and Ag, and the bonds of Na are left out.

The lowest state's formation energy from the elements is -0.690 eV per atom. It lies at +69.4 meV/atom against the lowest mixture of the competing phases that were tried. At 0 K in this potential, Na3LiGa2Cu3Ag3I12 is unstable against decomposition into LiI, GaCuI4, Cu, Ag and NaI. In this potential, at 100 and 200 K Na3LiGa2Cu3Ag3I12 is unstable, and would split into Ag, Cu, GaCuI4, LiI and NaI; at 300 K it is unstable, and would split into Ag, CuI, GaAgI4, GaCu5, LiI and NaI; at 450 K it is unstable, and would split into AgI, CuI, GaCu5, LiI, NaGaI4 and NaI; at 600 K it is unstable, and would split into AgI, CuI, GaCu4, LiI, NaGaI4 and NaI; at 750 K it is unstable, and would split into AgI, Cu, GaCu5, LiI, NaI and GaI3 gas; at 900 K it is unstable, and would split into Ag, AgI, Cu, Na3LiI4 and GaI3 gas.
